# Piezoelectricity, polarisation and second harmonics: KRbV3AgO9, polymorph F1

The nominal charges in KRbV3AgO9 are K +1, Rb +1, V +5, Ag +1 and O -2.

Polymorph F1 of KRbV3AgO9 has several orderings, and each that is calculated stands for those nearest to it. At 300 K, ordering F1-1 (C2/c) stands for 81% and ordering F1-3 (P1) stands for 14% of the polymorph. Orderings that stand for the other 5% weren't taken further.

## Ordering F1-3 (P1)

### Strained cells

The point group 1 has no inversion centre, so a strain can polarise the crystal. The relaxed cell was strained in each of the six ways, in both senses, with the atoms held at their fractional places. Each cell gave its polarisation as a Berry phase, its stress and its forces, in r²SCAN+rVV10 in our DFT code, on a mesh of 3×3×3 k-points. Shears are engineering strains, and a positive stress is a tension. The phases are along the cell's three vectors, in cycles, and only their changes mean anything. For each cell our DFT code printed the axis, the mesh, and the electronic, ionic and total phases, and returned the stress in GPa, as xx, yy, zz, yz, xz and xy, and the forces in eV/Å:

```
strain xx +1%
b1 3×3×3 -0.43228943 266.42270687 265.99041744
b2 3×3×3 -0.83176494 266.82838552 265.99662058
b3 3×3×3 0.75397356 263.24555700 263.99953056
stress 1.7684 0.7775 0.9454 0.0694 0.0529 -0.1696
O1 0.12549 -0.15444 0.06703
O2 0.05986 -0.08878 -0.02937
O3 -0.12017 0.15016 -0.06280
O4 -0.07015 0.11956 0.02750
O5 0.08018 0.04090 0.01355
O6 -0.17000 -0.07137 -0.06101
O7 -0.05825 -0.02723 -0.01283
O8 0.17995 0.07699 0.06019
O9 -0.13402 -0.06909 -0.12480
O10 0.10228 0.04877 0.13956
O11 0.14767 0.08534 0.14198
O12 -0.09451 -0.05610 -0.13126
O13 0.15317 -0.16167 0.06112
O14 0.07698 -0.12559 -0.03381
O15 -0.17572 0.16775 -0.08791
O16 -0.06590 0.09559 0.02994
O17 0.09158 0.03767 0.01405
O18 -0.13330 -0.08055 -0.05616
O19 -0.09876 -0.04617 -0.01560
O20 0.16099 0.09020 0.05869
O21 -0.14653 -0.06614 -0.15520
O22 0.12855 0.05758 0.14359
O23 0.12928 0.05656 0.12268
O24 -0.10797 -0.04381 -0.12279
O25 0.19263 -0.17144 0.09441
O26 0.07964 -0.11114 -0.03119
O27 -0.20245 0.17573 -0.08043
O28 -0.09516 0.11927 0.03681
O29 0.05881 0.02627 0.02275
O30 -0.16568 -0.07642 -0.05546
O31 -0.06628 -0.02748 -0.02327
O32 0.12698 0.06816 0.05443
O33 -0.08643 -0.06202 -0.08912
O34 0.11732 0.05043 0.12862
O35 0.08439 0.06183 0.09257
O36 -0.13946 -0.06031 -0.14946
K1 -0.01270 0.00153 0.00535
K2 0.01300 -0.00317 -0.00280
K3 0.01282 -0.00355 -0.00116
K4 -0.01067 0.00313 -0.00073
V1 0.06790 0.08001 -0.03365
V2 0.16748 0.03461 -0.16222
V3 -0.08006 -0.05240 0.02689
V4 -0.10838 -0.02058 0.18264
V5 0.07872 0.09490 -0.02303
V6 0.11268 0.03968 -0.16452
V7 -0.02362 -0.10847 0.11057
V8 -0.16380 -0.03940 0.15406
V9 0.01548 0.11489 -0.12406
V10 0.13447 0.05244 -0.16425
V11 -0.03134 -0.14918 0.06527
V12 -0.13054 -0.07887 0.14695
Rb1 0.00202 -0.00803 -0.00516
Rb2 -0.00974 0.00630 0.00261
Rb3 0.00466 0.00010 -0.00692
Rb4 0.00258 0.00630 0.00485
Ag1 0.00482 -0.00147 0.00215
Ag2 -0.00163 0.00845 0.00255
Ag3 -0.00547 0.00103 -0.00109
Ag4 -0.00369 -0.00723 -0.00135

strain xx -1%
b1 3×3×3 -0.43188980 266.42270687 265.99081707
b2 3×3×3 -0.83236579 266.82838552 265.99601974
b3 3×3×3 0.75410326 263.24555700 263.99966026
stress -1.8713 -0.8238 -1.0058 -0.0735 -0.0526 0.1831
O1 -0.12600 0.15996 -0.07085
O2 -0.06181 0.09027 0.02921
O3 0.11932 -0.15571 0.06610
O4 0.06968 -0.12262 -0.02915
O5 -0.07886 -0.04309 -0.01267
O6 0.20152 0.07492 0.05915
O7 0.05926 0.02697 0.01097
O8 -0.21074 -0.08129 -0.05752
O9 0.13099 0.07270 0.12628
O10 -0.10116 -0.05197 -0.14376
O11 -0.14858 -0.08780 -0.14840
O12 0.09327 0.05809 0.13303
O13 -0.15270 0.16619 -0.06400
O14 -0.07769 0.12940 0.03496
O15 0.17373 -0.17490 0.08991
O16 0.06659 -0.09533 -0.03006
O17 -0.09285 -0.04020 -0.01439
O18 0.15602 0.08625 0.05660
O19 0.09784 0.04944 0.01527
O20 -0.18921 -0.09565 -0.05587
O21 0.14449 0.06852 0.15813
O22 -0.12954 -0.06100 -0.14968
O23 -0.12583 -0.05987 -0.12312
O24 0.10720 0.04507 0.12540
O25 -0.19490 0.17755 -0.09782
O26 -0.08022 0.11675 0.03397
O27 0.20528 -0.18224 0.08458
O28 0.09486 -0.12379 -0.04007
O29 -0.05817 -0.02717 -0.02233
O30 0.19383 0.08257 0.05184
O31 0.06778 0.03085 0.02232
O32 -0.14952 -0.07652 -0.05266
O33 0.08500 0.06281 0.08907
O34 -0.11581 -0.05128 -0.13093
O35 -0.08048 -0.06587 -0.09276
O36 0.14018 0.06372 0.15562
K1 0.01337 -0.00155 -0.00740
K2 -0.01313 0.00471 0.00291
K3 -0.01440 0.00407 0.00073
K4 0.01206 -0.00416 0.00133
V1 -0.06537 -0.08377 0.04055
V2 -0.20041 -0.03619 0.17706
V3 0.08005 0.05407 -0.03328
V4 0.13566 0.02377 -0.19689
V5 -0.07887 -0.09779 0.02767
V6 -0.13818 -0.04306 0.17806
V7 0.02454 0.11333 -0.12027
V8 0.19578 0.04015 -0.16528
V9 -0.01634 -0.11739 0.13531
V10 -0.16548 -0.06048 0.17362
V11 0.02822 0.15804 -0.06842
V12 0.16254 0.08621 -0.15650
Rb1 -0.00061 0.00872 0.00518
Rb2 0.00949 -0.00719 -0.00261
Rb3 -0.00373 -0.00005 0.00692
Rb4 -0.00469 -0.00712 -0.00433
Ag1 -0.00550 0.00144 -0.00182
Ag2 0.00192 -0.00896 -0.00214
Ag3 0.00661 0.00008 0.00166
Ag4 0.00371 0.00739 0.00155

strain yy +1%
b1 3×3×3 -0.43200473 266.42270687 265.99070214
b2 3×3×3 -0.83210644 266.82838552 265.99627908
b3 3×3×3 0.75402449 263.24555700 263.99958149
stress 0.7749 2.1525 0.8704 0.0003 0.0708 -0.1888
O1 0.17121 -0.30604 0.10147
O2 0.14508 -0.39844 -0.15753
O3 -0.17472 0.33407 -0.10635
O4 -0.16137 0.44348 0.13156
O5 0.11137 0.05095 0.07086
O6 0.00834 -0.05213 -0.04405
O7 -0.08762 -0.03853 -0.06541
O8 -0.00799 0.05204 0.04656
O9 -0.03657 -0.05814 -0.07148
O10 0.05111 0.00638 0.04032
O11 0.04602 0.08017 0.09777
O12 -0.04744 -0.01272 -0.04675
O13 0.20355 -0.33772 0.09967
O14 0.17053 -0.41304 -0.13660
O15 -0.16666 0.24473 -0.09278
O16 -0.15677 0.39592 0.14676
O17 0.10405 0.02641 0.08139
O18 0.00063 -0.04319 -0.03032
O19 -0.11847 -0.03828 -0.08341
O20 0.00142 0.05112 0.03835
O21 -0.03210 -0.04676 -0.07614
O22 0.07231 0.04562 0.08699
O23 0.02769 0.04401 0.06222
O24 -0.07060 -0.04476 -0.06676
O25 0.16474 -0.23034 0.09034
O26 0.17198 -0.38785 -0.13494
O27 -0.19717 0.26854 -0.09193
O28 -0.18160 0.36008 0.13390
O29 0.11148 0.07508 0.07489
O30 0.00168 -0.03815 -0.03276
O31 -0.11427 -0.07435 -0.07271
O32 -0.00003 0.03705 0.02605
O33 -0.04112 -0.05864 -0.09677
O34 0.07336 0.03779 0.06513
O35 0.04185 0.04821 0.09106
O36 -0.07890 -0.04304 -0.08659
K1 -0.00304 0.00744 -0.00724
K2 -0.00079 -0.01424 0.00399
K3 -0.01083 0.00082 -0.00108
K4 0.00824 -0.00172 0.00028
V1 -0.23374 0.11499 -0.00049
V2 -0.19132 0.20936 0.24738
V3 0.24969 -0.13608 0.01621
V4 0.23241 -0.25919 -0.19031
V5 -0.25820 0.13577 -0.00371
V6 -0.23227 0.21960 0.19985
V7 0.23693 -0.03673 -0.04252
V8 0.19798 -0.21256 -0.22818
V9 -0.23657 0.01608 0.05424
V10 -0.21835 0.20172 0.19343
V11 0.22696 -0.07015 -0.04092
V12 0.22487 -0.15814 -0.19381
Rb1 0.00099 -0.00486 0.00896
Rb2 -0.00260 0.00850 -0.00364
Rb3 0.00341 -0.01048 0.00205
Rb4 0.00011 0.01197 -0.00601
Ag1 -0.00521 0.01089 0.00066
Ag2 0.00606 -0.01233 0.00038
Ag3 0.00790 -0.00732 -0.00142
Ag4 -0.00760 0.00711 -0.00012

strain yy -1%
b1 3×3×3 -0.43219085 266.42270687 265.99051602
b2 3×3×3 -0.83201830 266.82838552 265.99636722
b3 3×3×3 0.75404877 263.24555700 263.99960577
stress -0.8266 -2.2806 -0.9331 -0.0071 -0.0760 0.2034
O1 -0.18418 0.32101 -0.11134
O2 -0.15887 0.41844 0.16871
O3 0.18715 -0.35214 0.11656
O4 0.17466 -0.46872 -0.14296
O5 -0.11920 -0.05458 -0.07365
O6 -0.00634 0.05078 0.04363
O7 0.09667 0.04015 0.06752
O8 0.00710 -0.05076 -0.04619
O9 0.03473 0.05580 0.06982
O10 -0.05216 -0.00217 -0.04073
O11 -0.04846 -0.07683 -0.10103
O12 0.04777 0.00710 0.04520
O13 -0.21586 0.35260 -0.10877
O14 -0.18522 0.43445 0.14684
O15 0.17307 -0.25458 0.09812
O16 0.17033 -0.41334 -0.15725
O17 -0.11185 -0.02835 -0.08725
O18 -0.00184 0.04135 0.03179
O19 0.12576 0.04131 0.08829
O20 -0.00229 -0.04824 -0.03727
O21 0.03222 0.04303 0.07480
O22 -0.07314 -0.04180 -0.08947
O23 -0.02541 -0.04132 -0.05962
O24 0.07123 0.03915 0.06620
O25 -0.17330 0.23729 -0.09584
O26 -0.18624 0.41020 0.14711
O27 0.20748 -0.27712 0.09899
O28 0.19477 -0.37759 -0.14552
O29 -0.12234 -0.08351 -0.07793
O30 -0.00134 0.03637 0.03154
O31 0.12662 0.08440 0.07471
O32 0.00063 -0.03873 -0.02540
O33 0.04253 0.05334 0.09717
O34 -0.07317 -0.03089 -0.06384
O35 -0.04125 -0.04573 -0.09122
O36 0.07945 0.03855 0.08880
K1 0.00398 -0.00767 0.00484
K2 0.00091 0.01686 -0.00331
K3 0.01206 0.00025 0.00040
K4 -0.00884 0.00001 0.00083
V1 0.25589 -0.12089 0.00665
V2 0.20402 -0.22510 -0.26574
V3 -0.27171 0.14493 -0.02296
V4 -0.24687 0.28529 0.20855
V5 0.27999 -0.14100 0.00778
V6 0.24874 -0.23950 -0.21813
V7 -0.25546 0.03203 0.04363
V8 -0.21106 0.22766 0.24892
V9 0.25457 -0.00543 -0.05561
V10 0.22996 -0.22408 -0.21474
V11 -0.24616 0.06850 0.04460
V12 -0.23583 0.17295 0.21327
Rb1 -0.00133 0.00574 -0.00892
Rb2 0.00303 -0.00957 0.00299
Rb3 -0.00404 0.01118 -0.00152
Rb4 0.00003 -0.01375 0.00634
Ag1 0.00468 -0.01037 -0.00047
Ag2 -0.00632 0.01189 0.00033
Ag3 -0.00749 0.00695 0.00182
Ag4 0.00756 -0.00579 -0.00006

strain zz +1%
b1 3×3×3 -0.43197449 266.42270687 265.99073238
b2 3×3×3 -0.83234969 266.82838552 265.99603584
b3 3×3×3 0.75413424 263.24555700 263.99969124
stress 0.9466 0.8756 1.9638 0.1633 0.2738 0.0666
O1 0.05439 -0.10240 0.05803
O2 0.06062 -0.11588 -0.07171
O3 -0.05627 0.10561 -0.05027
O4 -0.05015 0.10386 0.05188
O5 0.04247 -0.03520 0.12277
O6 0.02048 -0.04218 -0.10516
O7 -0.02129 0.02885 -0.07595
O8 -0.01631 0.04599 0.11079
O9 -0.18602 -0.10418 -0.29982
O10 0.20999 0.10341 0.37972
O11 0.18404 0.12479 0.25221
O12 -0.20170 -0.11848 -0.38678
O13 0.06305 -0.09862 0.05085
O14 0.05879 -0.10922 -0.06569
O15 -0.06554 0.10145 -0.06896
O16 -0.06399 0.10242 0.06625
O17 0.02335 -0.03887 0.09428
O18 0.01853 -0.03848 -0.08802
O19 -0.03884 0.04252 -0.12501
O20 -0.01790 0.05165 0.12127
O21 -0.19692 -0.09955 -0.28185
O22 0.18448 0.11891 0.26811
O23 0.18989 0.09628 0.32128
O24 -0.17889 -0.11623 -0.31182
O25 0.07225 -0.10173 0.06862
O26 0.05906 -0.09716 -0.05026
O27 -0.07670 0.09543 -0.06257
O28 -0.06823 0.10316 0.05545
O29 0.02759 -0.03236 0.10272
O30 0.01438 -0.05061 -0.12208
O31 -0.03004 0.03453 -0.10656
O32 -0.01872 0.03442 0.08341
O33 -0.18994 -0.14055 -0.36706
O34 0.18413 0.11604 0.30130
O35 0.19434 0.13194 0.37621
O36 -0.18741 -0.11594 -0.25785
K1 0.00061 -0.00438 0.00554
K2 -0.00352 0.00479 0.00069
K3 0.00560 -0.01218 -0.00304
K4 -0.00737 0.00935 0.00353
V1 0.19027 0.08213 0.13834
V2 -0.20939 -0.08186 -0.20816
V3 -0.20121 -0.08733 -0.16282
V4 0.15800 0.13513 0.11282
V5 0.20864 0.08154 0.13892
V6 -0.16618 -0.13090 -0.12810
V7 -0.17875 -0.12987 -0.21230
V8 0.19965 0.10567 0.22467
V9 0.17382 0.13824 0.19536
V10 -0.16691 -0.13238 -0.13722
V11 -0.17972 -0.08764 -0.10257
V12 0.17591 0.12479 0.14895
Rb1 -0.00994 0.00444 0.00696
Rb2 0.00678 -0.00594 -0.00123
Rb3 0.00231 0.01072 -0.00832
Rb4 0.00700 -0.00682 -0.00470
Ag1 0.01157 -0.01886 -0.00683
Ag2 -0.01180 0.01872 0.00229
Ag3 -0.01098 0.01904 -0.00344
Ag4 0.00864 -0.02002 0.01293

strain zz -1%
b1 3×3×3 -0.43222554 266.42270687 265.99048132
b2 3×3×3 -0.83177213 266.82838552 265.99661340
b3 3×3×3 0.75393729 263.24555700 263.99949429
stress -1.0047 -0.9277 -2.0837 -0.1739 -0.2946 -0.0723
O1 -0.05746 0.10606 -0.05937
O2 -0.06339 0.11705 0.06975
O3 0.05807 -0.10964 0.05070
O4 0.04998 -0.10534 -0.05141
O5 -0.04202 0.04463 -0.13353
O6 -0.02414 0.04484 0.11164
O7 0.02202 -0.03798 0.08041
O8 0.02127 -0.04923 -0.11816
O9 0.19753 0.11232 0.30984
O10 -0.22774 -0.11163 -0.39860
O11 -0.19752 -0.13228 -0.26140
O12 0.21851 0.12614 0.40436
O13 -0.06390 0.10045 -0.05118
O14 -0.06013 0.11139 0.06517
O15 0.06453 -0.10512 0.06813
O16 0.06569 -0.10122 -0.06495
O17 -0.02226 0.04682 -0.10190
O18 -0.02590 0.04017 0.09594
O19 0.03741 -0.05118 0.13527
O20 0.02328 -0.05364 -0.12939
O21 0.21034 0.10618 0.29003
O22 -0.19758 -0.12695 -0.27842
O23 -0.20225 -0.10443 -0.33266
O24 0.19209 0.12370 0.32406
O25 -0.07420 0.10350 -0.06803
O26 -0.06003 0.10121 0.05054
O27 0.07857 -0.09696 0.06293
O28 0.06839 -0.10584 -0.05604
O29 -0.02812 0.04060 -0.11030
O30 -0.02016 0.05471 0.13081
O31 0.03230 -0.04102 0.11461
O32 0.02565 -0.03973 -0.08916
O33 0.20558 0.15076 0.38331
O34 -0.19627 -0.12219 -0.31169
O35 -0.20844 -0.14468 -0.39333
O36 0.19950 0.12327 0.26664
K1 -0.00073 0.00613 -0.00802
K2 0.00427 -0.00539 -0.00037
K3 -0.00568 0.01341 0.00277
K4 0.00774 -0.01061 -0.00321
V1 -0.20585 -0.09046 -0.13855
V2 0.22677 0.09478 0.22525
V3 0.21942 0.09604 0.16726
V4 -0.16912 -0.14826 -0.11255
V5 -0.22677 -0.08782 -0.14079
V6 0.18026 0.14530 0.13093
V7 0.19783 0.14233 0.22406
V8 -0.21643 -0.12178 -0.23808
V9 -0.19282 -0.14811 -0.20595
V10 0.17789 0.14316 0.13775
V11 0.19486 0.09581 0.10483
V12 -0.18684 -0.13800 -0.15363
Rb1 0.01108 -0.00576 -0.00727
Rb2 -0.00762 0.00758 0.00106
Rb3 -0.00198 -0.01311 0.00865
Rb4 -0.00810 0.00825 0.00534
Ag1 -0.01238 0.01907 0.00783
Ag2 0.01211 -0.01967 -0.00182
Ag3 0.01167 -0.01855 0.00387
Ag4 -0.00878 0.02093 -0.01399

strain yz +2%
b1 3×3×3 -0.43198427 266.42270687 265.99072259
b2 3×3×3 -0.83171275 266.82838552 265.99667277
b3 3×3×3 0.75372430 263.24555700 263.99928130
stress 0.1227 -0.0378 0.3085 1.4570 0.1352 -0.0108
O1 -0.13826 0.18524 -0.14286
O2 0.11849 -0.31703 -0.18586
O3 0.13422 -0.19636 0.14549
O4 -0.11123 0.26469 0.13460
O5 -0.10688 0.10047 -0.17294
O6 0.07357 -0.08550 -0.09014
O7 0.07721 -0.09748 0.16418
O8 -0.08121 0.08761 0.09392
O9 -0.13601 -0.10942 -0.18761
O10 0.09069 0.06413 0.18882
O11 0.16635 0.16188 0.24939
O12 -0.10371 -0.07511 -0.21099
O13 -0.13163 0.17212 -0.12776
O14 0.12655 -0.26827 -0.14513
O15 0.15063 -0.16517 0.14373
O16 -0.11829 0.29248 0.16489
O17 -0.08104 0.12622 -0.18107
O18 0.08244 -0.05708 -0.06492
O19 0.10726 -0.13217 0.18196
O20 -0.09025 0.08087 0.09587
O21 -0.13715 -0.11993 -0.20828
O22 0.14996 0.13078 0.25974
O23 0.11756 0.09389 0.17900
O24 -0.12956 -0.12285 -0.24950
O25 -0.15641 0.15936 -0.14087
O26 0.12932 -0.28331 -0.15050
O27 0.14019 -0.14972 0.12059
O28 -0.14351 0.27885 0.15528
O29 -0.08997 0.10982 -0.17447
O30 0.08737 -0.07157 -0.09732
O31 0.09486 -0.09492 0.17400
O32 -0.07273 0.04919 0.06538
O33 -0.15291 -0.15257 -0.26218
O34 0.13563 0.12012 0.23775
O35 0.15385 0.14021 0.25429
O36 -0.15040 -0.12652 -0.25144
K1 -0.02056 0.00481 -0.03686
K2 0.01101 -0.01167 0.04174
K3 0.01235 -0.01099 0.01061
K4 -0.01065 0.00192 -0.01448
V1 0.50950 0.00194 0.15355
V2 -0.16090 0.52716 -0.28082
V3 -0.47655 0.03189 -0.16524
V4 0.25789 -0.42636 0.37990
V5 0.48964 0.00796 0.17257
V6 -0.27436 0.44136 -0.37473
V7 -0.48483 -0.09729 -0.24820
V8 0.17962 -0.48333 0.32279
V9 0.47901 0.10853 0.25809
V10 -0.26869 0.44347 -0.36816
V11 -0.53824 -0.09216 -0.17843
V12 0.28083 -0.44859 0.36936
Rb1 0.01595 0.00137 0.04217
Rb2 -0.01298 0.01089 -0.04736
Rb3 0.02144 -0.00839 0.04993
Rb4 -0.01509 -0.00019 -0.04649
Ag1 0.02349 -0.00979 0.01661
Ag2 -0.01252 0.00875 -0.01528
Ag3 -0.02495 0.01450 -0.01746
Ag4 0.01463 -0.00870 0.01114

strain yz -2%
b1 3×3×3 -0.43222487 266.42270687 265.99048199
b2 3×3×3 -0.83239756 266.82838552 265.99598796
b3 3×3×3 0.75434671 263.24555700 263.99990371
stress -0.1631 -0.0514 -0.3656 -1.4444 -0.1513 0.0191
O1 0.12766 -0.17326 0.13805
O2 -0.12876 0.33587 0.19235
O3 -0.12567 0.18406 -0.14133
O4 0.11603 -0.27851 -0.13797
O5 0.10327 -0.08484 0.14846
O6 -0.07457 0.08636 0.09303
O7 -0.07460 0.07947 -0.14582
O8 0.08316 -0.08867 -0.09748
O9 0.14118 0.11094 0.19309
O10 -0.09431 -0.06663 -0.19607
O11 -0.17786 -0.16363 -0.26245
O12 0.10774 0.07618 0.21819
O13 0.12564 -0.16438 0.12555
O14 -0.13435 0.28409 0.14952
O15 -0.14374 0.15522 -0.14112
O16 0.12699 -0.30760 -0.17059
O17 0.08100 -0.10745 0.15781
O18 -0.08490 0.05621 0.06730
O19 -0.10598 0.11488 -0.15562
O20 0.09155 -0.08005 -0.09767
O21 0.14329 0.11896 0.21354
O22 -0.15871 -0.13496 -0.27270
O23 -0.12115 -0.09485 -0.18214
O24 0.13700 0.12600 0.26202
O25 0.14687 -0.15177 0.13767
O26 -0.13760 0.30072 0.15579
O27 -0.13286 0.14273 -0.11834
O28 0.15196 -0.29449 -0.16143
O29 0.08608 -0.09254 0.15069
O30 -0.08896 0.07245 0.09907
O31 -0.08846 0.08099 -0.15078
O32 0.07513 -0.05181 -0.06536
O33 0.16223 0.15500 0.27492
O34 -0.14203 -0.12200 -0.24876
O35 -0.16086 -0.14455 -0.26615
O36 0.15861 0.13067 0.26281
K1 0.01968 -0.00311 0.03449
K2 -0.00923 0.01055 -0.04180
K3 -0.01045 0.00975 -0.01267
K4 0.00965 -0.00132 0.01665
V1 -0.50192 -0.00736 -0.14808
V2 0.17518 -0.52080 0.25794
V3 0.47056 -0.02516 0.15805
V4 -0.27267 0.41533 -0.36087
V5 -0.48632 -0.01060 -0.17016
V6 0.29310 -0.42935 0.35666
V7 0.48029 0.10176 0.25329
V8 -0.19409 0.47336 -0.30001
V9 -0.47575 -0.11076 -0.26328
V10 0.28200 -0.43682 0.34598
V11 0.53572 0.09538 0.18577
V12 -0.29479 0.43817 -0.34950
Rb1 -0.01387 -0.00281 -0.04272
Rb2 0.01071 -0.00888 0.04786
Rb3 -0.01916 0.00620 -0.04938
Rb4 0.01262 0.00166 0.04740
Ag1 -0.02383 0.00781 -0.01639
Ag2 0.01191 -0.00686 0.01649
Ag3 0.02522 -0.01092 0.01856
Ag4 -0.01456 0.00597 -0.01239

strain xz +2%
b1 3×3×3 -0.43220203 266.42270687 265.99050483
b2 3×3×3 -0.83205300 266.82838552 265.99633252
b3 3×3×3 0.75401627 263.24555700 263.99957327
stress 0.0662 0.1235 0.5250 0.1267 1.5932 0.0515
O1 0.13205 -0.19015 0.09691
O2 -0.02669 0.07122 0.06793
O3 -0.12777 0.18733 -0.09333
O4 0.01574 -0.06170 -0.05894
O5 -0.03132 -0.07915 0.02926
O6 -0.02206 0.10865 0.14844
O7 0.02628 0.05583 0.00851
O8 0.01067 -0.11602 -0.14126
O9 -0.27022 -0.13109 -0.36761
O10 0.26676 0.10271 0.39023
O11 0.26947 0.16447 0.38690
O12 -0.25425 -0.12101 -0.37883
O13 0.12058 -0.17469 0.08334
O14 -0.02977 0.08077 0.07321
O15 -0.17093 0.19140 -0.12023
O16 0.02734 -0.07279 -0.07408
O17 -0.02652 -0.05745 -0.01229
O18 -0.01841 0.11103 0.15642
O19 0.02397 0.08114 -0.02191
O20 0.01360 -0.12124 -0.14886
O21 -0.28739 -0.13176 -0.42304
O22 0.28746 0.14748 0.38157
O23 0.25908 0.11165 0.38574
O24 -0.23961 -0.12967 -0.34041
O25 0.19014 -0.19841 0.13181
O26 -0.02724 0.07254 0.07067
O27 -0.16361 0.18756 -0.10682
O28 0.04168 -0.08659 -0.08280
O29 -0.00464 -0.06145 0.01670
O30 -0.00140 0.11579 0.14299
O31 0.01006 0.06614 -0.02158
O32 0.01367 -0.09924 -0.15500
O33 -0.19218 -0.13787 -0.34234
O34 0.25686 0.13912 0.34115
O35 0.20198 0.13509 0.35201
O36 -0.30186 -0.14941 -0.38539
K1 -0.00353 0.02028 0.02081
K2 0.01189 -0.02369 -0.02663
K3 0.00496 -0.01613 -0.01114
K4 -0.00495 0.01766 0.00500
V1 -0.01770 0.52387 0.48373
V2 -0.41686 -0.15587 -0.43745
V3 0.02053 -0.49076 -0.51599
V4 0.48969 0.24668 0.36337
V5 -0.00572 0.48785 0.53872
V6 -0.45054 -0.26999 -0.38105
V7 0.16157 -0.48508 -0.46361
V8 0.41979 0.18010 0.42721
V9 -0.20011 0.48303 0.45081
V10 -0.43467 -0.24946 -0.35670
V11 0.07846 -0.54696 -0.47208
V12 0.39049 0.26136 0.37599
Rb1 0.00209 -0.02418 -0.03462
Rb2 -0.00995 0.02442 0.03313
Rb3 -0.00047 -0.01803 -0.01742
Rb4 -0.00122 0.02438 0.02902
Ag1 0.00978 -0.02582 -0.00268
Ag2 -0.01338 0.03547 0.01378
Ag3 -0.00777 0.02393 0.00602
Ag4 0.00606 -0.03326 -0.01729

strain xz -2%
b1 3×3×3 -0.43199348 266.42270687 265.99071339
b2 3×3×3 -0.83207349 266.82838552 265.99631204
b3 3×3×3 0.75404699 263.24555700 263.99960399
stress -0.1446 -0.1706 -0.6124 -0.1601 -1.6166 -0.0426
O1 -0.13624 0.20065 -0.10123
O2 0.02342 -0.07007 -0.06929
O3 0.13025 -0.19782 0.09642
O4 -0.01480 0.06016 0.05898
O5 0.03075 0.07778 -0.02799
O6 0.01584 -0.10066 -0.13034
O7 -0.02383 -0.05611 -0.01153
O8 -0.00528 0.10759 0.12338
O9 0.28736 0.14495 0.39741
O10 -0.28475 -0.11150 -0.42197
O11 -0.29007 -0.17928 -0.41456
O12 0.27006 0.12898 0.40692
O13 -0.12343 0.18250 -0.08657
O14 0.02732 -0.07796 -0.07385
O15 0.17397 -0.20300 0.12344
O16 -0.02545 0.07335 0.07532
O17 0.02562 0.05645 0.01278
O18 0.00813 -0.10328 -0.13653
O19 -0.02451 -0.07985 0.02162
O20 -0.00685 0.11352 0.12964
O21 0.30824 0.14446 0.45197
O22 -0.30543 -0.16104 -0.40905
O23 -0.27588 -0.12411 -0.41619
O24 0.25491 0.13981 0.36500
O25 -0.19705 0.20890 -0.13556
O26 0.02497 -0.06770 -0.06942
O27 0.17009 -0.19662 0.11037
O28 -0.03994 0.08268 0.08106
O29 0.00402 0.06109 -0.01545
O30 -0.00336 -0.10619 -0.12421
O31 -0.00768 -0.06331 0.01985
O32 -0.00474 0.08807 0.13771
O33 0.20475 0.14704 0.36669
O34 -0.27265 -0.14898 -0.36614
O35 -0.21305 -0.14730 -0.37772
O36 0.32090 0.16333 0.41311
K1 0.00464 -0.01917 -0.02299
K2 -0.01222 0.02341 0.02732
K3 -0.00405 0.01595 0.01286
K4 0.00442 -0.01795 -0.00629
V1 -0.00909 -0.53656 -0.48817
V2 0.42370 0.16316 0.46855
V3 0.00963 0.50127 0.52270
V4 -0.49526 -0.25688 -0.39152
V5 -0.02779 -0.49836 -0.54606
V6 0.45874 0.27978 0.40780
V7 -0.13698 0.49824 0.46216
V8 -0.42409 -0.18896 -0.45375
V9 0.17623 -0.49425 -0.44634
V10 0.43736 0.25338 0.37849
V11 -0.05179 0.56298 0.47665
V12 -0.39353 -0.26621 -0.39687
Rb1 -0.00287 0.02322 0.03433
Rb2 0.01108 -0.02340 -0.03388
Rb3 -0.00025 0.01662 0.01823
Rb4 0.00161 -0.02351 -0.02820
Ag1 -0.00896 0.02528 0.00416
Ag2 0.01207 -0.03600 -0.01391
Ag3 0.00729 -0.02228 -0.00635
Ag4 -0.00549 0.03373 0.01699

strain xy +2%
b1 3×3×3 -0.43156539 266.42270687 265.99114148
b2 3×3×3 -0.83184537 266.82838552 265.99654015
b3 3×3×3 0.75392258 263.24555700 263.99947958
stress -0.3728 -0.4306 0.1145 -0.0096 0.0352 1.2501
O1 -0.26402 0.36837 -0.15660
O2 -0.15513 0.26341 0.10411
O3 0.25510 -0.37948 0.15676
O4 0.18842 -0.32670 -0.10477
O5 0.11452 0.14514 -0.01815
O6 -0.06422 0.01514 0.06090
O7 -0.08477 -0.11398 0.00676
O8 0.06808 -0.01665 -0.06214
O9 -0.11033 -0.04609 -0.11122
O10 0.06799 0.07148 0.05848
O11 0.13206 0.07434 0.12872
O12 -0.07791 -0.06729 -0.07214
O13 -0.29467 0.40496 -0.15251
O14 -0.20989 0.34245 0.11739
O15 0.30256 -0.35234 0.16860
O16 0.16948 -0.28473 -0.10430
O17 0.10736 0.13474 -0.00822
O18 -0.09072 0.00121 0.06069
O19 -0.12728 -0.15388 0.02127
O20 0.10171 0.00130 -0.06432
O21 -0.10256 -0.05270 -0.10277
O22 0.11927 0.10922 0.11973
O23 0.08921 0.03557 0.09654
O24 -0.08685 -0.10660 -0.09871
O25 -0.31341 0.34264 -0.17312
O26 -0.19737 0.31908 0.11379
O27 0.33090 -0.37436 0.16130
O28 0.21786 -0.33561 -0.12619
O29 0.08772 0.15256 -0.01552
O30 -0.07945 0.00673 0.05930
O31 -0.09023 -0.15479 0.01304
O32 0.07235 -0.00483 -0.04932
O33 -0.11037 -0.03728 -0.11811
O34 0.09864 0.10891 0.10522
O35 0.11610 0.03593 0.11657
O36 -0.13047 -0.11872 -0.12470
K1 0.00675 -0.00339 -0.00744
K2 -0.01553 0.00005 0.00249
K3 0.00579 -0.03175 0.00283
K4 -0.00507 0.02233 0.00139
V1 0.15016 -0.47774 0.42447
V2 0.03038 -0.39923 -0.09388
V3 -0.09724 0.50670 -0.39968
V4 -0.03049 0.46957 0.18512
V5 0.19556 -0.53682 0.39986
V6 0.07835 -0.47522 -0.20126
V7 -0.21786 0.46760 -0.40430
V8 -0.05006 0.41449 0.10794
V9 0.22945 -0.46023 0.40744
V10 0.08446 -0.44308 -0.19635
V11 -0.29272 0.47558 -0.44943
V12 -0.13181 0.45579 0.21042
Rb1 -0.01256 -0.00166 0.00363
Rb2 0.01329 -0.00101 -0.00151
Rb3 0.00469 0.00388 0.00768
Rb4 0.00817 0.00218 -0.00259
Ag1 0.02144 -0.02210 0.00285
Ag2 -0.00581 0.03290 0.00286
Ag3 -0.02625 0.02413 -0.00366
Ag4 0.00725 -0.03013 -0.00527

strain xy -2%
b1 3×3×3 -0.43264328 266.42270687 265.99006359
b2 3×3×3 -0.83229409 266.82838552 265.99609144
b3 3×3×3 0.75414573 263.24555700 263.99970273
stress 0.3322 0.3537 -0.1626 0.0201 -0.0585 -1.2356
O1 0.24454 -0.33995 0.14162
O2 0.15133 -0.25324 -0.09934
O3 -0.23791 0.35064 -0.14261
O4 -0.18679 0.31088 0.09746
O5 -0.12804 -0.16331 0.02326
O6 0.05960 -0.01404 -0.05837
O7 0.09654 0.12874 -0.01254
O8 -0.06261 0.01568 0.05933
O9 0.11055 0.04979 0.11455
O10 -0.06723 -0.07201 -0.06004
O11 -0.13740 -0.07788 -0.13859
O12 0.07713 0.06577 0.07246
O13 0.27407 -0.37535 0.13851
O14 0.20527 -0.32395 -0.10939
O15 -0.28258 0.32569 -0.15415
O16 -0.16565 0.27384 0.09860
O17 -0.12187 -0.15350 0.01134
O18 0.08505 -0.00199 -0.05654
O19 0.14192 0.17392 -0.02515
O20 -0.09916 -0.00042 0.06277
O21 0.10478 0.05416 0.10678
O22 -0.12049 -0.11081 -0.12651
O23 -0.08810 -0.03891 -0.09829
O24 0.08684 0.10673 0.10194
O25 0.28953 -0.31871 0.15774
O26 0.19196 -0.29869 -0.10424
O27 -0.30536 0.34741 -0.14624
O28 -0.21103 0.31454 0.11470
O29 -0.09720 -0.16889 0.01917
O30 0.07582 -0.00651 -0.05776
O31 0.10245 0.17390 -0.01745
O32 -0.06678 0.00214 0.04740
O33 0.11179 0.03879 0.12290
O34 -0.09821 -0.10771 -0.10810
O35 -0.11610 -0.04050 -0.12151
O36 0.13142 0.12022 0.13136
K1 -0.00391 0.00647 0.00573
K2 0.01297 -0.00175 -0.00248
K3 -0.00518 0.03322 -0.00215
K4 0.00539 -0.02428 -0.00156
V1 -0.12256 0.46720 -0.41549
V2 -0.02846 0.38966 0.09031
V3 0.07057 -0.49819 0.39094
V4 0.02491 -0.45439 -0.18240
V5 -0.16514 0.52607 -0.39334
V6 -0.06923 0.45956 0.19707
V7 0.18916 -0.45652 0.39568
V8 0.04636 -0.40430 -0.10058
V9 -0.20034 0.45272 -0.39784
V10 -0.07979 0.42224 0.18788
V11 0.26122 -0.46078 0.44770
V12 0.12597 -0.43544 -0.20196
Rb1 0.00984 -0.00031 -0.00460
Rb2 -0.01011 0.00382 0.00173
Rb3 -0.00548 -0.00704 -0.00768
Rb4 -0.00652 -0.00029 0.00392
Ag1 -0.02216 0.02219 -0.00216
Ag2 0.00756 -0.03461 -0.00247
Ag3 0.02602 -0.02306 0.00342
Ag4 -0.00921 0.03135 0.00523
```

A change of one cycle is a polarisation of one electron's charge times that vector over the volume. For the strain xy the phases change by 0.00108, 0.00045, -0.00022 over 4%. Multiplying by the unstrained vectors, dividing by 937.66 Å³ and by the strain, and taking 1 e/Å² as 16.022 C/m² gives 0.005, 0.002, -0.001 C/m² along x, y and z. Here and below a 3×6 matrix has the polarisation along x, y and z as rows and the strains xx, yy, zz, yz, xz and xy as columns. With the atoms held, and averaged over the symmetry, the piezoelectric tensor e in C/m² is:

```
-0.001   0.001   0.000   0.002  -0.001   0.005
 0.004  -0.001  -0.004   0.002   0.000   0.002
-0.001   0.000   0.002  -0.003   0.000  -0.001
```

Real atoms don't stay put. The strain's forces on them, Λ, shift them by Φ⁻¹Λ, where Φ is the force constants, and the Born charges turn those shifts into a polarisation. The shifts, in Å for a strain of 1, are the following for one atom of each site, along x, y and z:

| Site | xx | yy | zz | yz | xz | xy |
| --- | --- | --- | --- | --- | --- | --- |
| O1 | 0.73 2.23 2.26 | -1.31 -4.68 -0.25 | -0.40 -0.18 1.10 | -0.13 0.84 -1.29 | 0.05 -0.24 0.29 | -0.60 -0.78 -0.40 |
| O2 | 4.86 -0.89 1.64 | -0.82 -1.10 -1.44 | 1.82 0.77 0.65 | 0.31 -0.41 -1.97 | -0.96 0.58 0.56 | -2.41 -0.06 -0.18 |
| O3 | -1.71 -1.39 -2.82 | 0.39 3.21 -0.17 | -0.10 0.54 -0.35 | 0.34 -0.87 1.48 | -0.44 0.10 -0.64 | 0.74 0.47 0.42 |
| O4 | -3.71 1.24 -1.66 | 1.11 0.18 0.15 | -1.18 0.25 0.24 | -1.11 -0.01 0.78 | 0.46 -0.45 -0.50 | 2.91 -0.50 0.21 |
| O5 | -0.12 1.76 0.01 | 1.13 -1.84 0.34 | 1.19 0.42 1.43 | -0.41 0.71 -0.12 | 0.35 -0.18 0.55 | 0.84 -0.51 -0.01 |
| O6 | 0.02 -2.42 -1.11 | -0.42 0.00 -0.27 | -0.06 -0.35 -0.35 | 0.34 -0.72 -0.54 | -0.50 0.68 -0.18 | -0.69 0.30 0.48 |
| O7 | 0.43 -1.42 0.20 | -1.11 1.48 -0.62 | -0.41 0.73 0.34 | 0.52 -0.38 0.33 | -0.56 0.28 -0.77 | -0.60 0.01 0.01 |
| O8 | -0.57 3.40 0.69 | 0.69 -0.33 0.05 | -0.11 1.22 0.51 | -0.26 0.67 0.49 | 0.51 -0.62 0.30 | 0.88 -0.50 -0.48 |
| O9 | -1.11 -0.15 1.96 | -0.22 -1.48 -0.17 | 1.25 0.75 -1.53 | -0.31 0.54 -0.25 | -0.33 0.65 -0.32 | -0.35 -0.94 -0.28 |
| O10 | 0.76 0.51 1.02 | 0.13 -0.56 -1.12 | -0.68 0.77 2.61 | 0.17 -0.65 -0.29 | -0.19 1.08 -0.03 | 0.18 0.00 -0.36 |
| O11 | 1.39 -0.55 -0.26 | 0.30 1.38 0.95 | 0.34 0.71 0.16 | -0.07 0.35 0.05 | 0.53 -0.96 0.61 | 0.03 0.88 0.01 |
| O12 | -1.28 -0.76 -0.15 | 0.38 -0.31 0.79 | 0.86 -1.20 -2.22 | -0.25 0.64 0.37 | 0.35 -1.24 0.03 | -0.04 -0.10 0.11 |
| O13 | 1.24 0.31 -0.60 | -0.45 -3.86 -0.44 | -0.20 -1.41 0.16 | 0.04 1.01 -0.81 | -0.43 -0.56 0.47 | -0.04 0.14 -0.01 |
| O14 | 2.16 -0.90 0.33 | -0.26 -0.98 1.03 | 1.04 -0.24 -1.29 | 1.03 -0.14 -0.52 | -0.51 0.46 0.50 | -2.31 0.42 0.02 |
| O15 | -2.22 -1.05 0.17 | 2.34 6.19 0.29 | 1.87 1.30 -0.24 | 0.41 -0.99 1.36 | -0.29 -0.24 -1.44 | 0.69 1.08 0.72 |
| O16 | -5.57 0.12 -0.52 | 0.79 1.24 0.30 | -2.56 -1.28 -0.20 | -0.04 0.61 1.87 | 0.70 -0.82 -0.58 | 2.51 0.12 -0.17 |
| O17 | 1.22 0.60 0.02 | 1.16 -0.99 0.85 | 1.16 -0.85 0.25 | -0.42 0.65 -0.15 | 0.62 -0.53 0.71 | 0.48 0.15 -0.14 |
| O18 | -0.12 -0.87 -0.24 | -0.46 0.51 0.04 | 0.39 -1.18 -0.15 | 0.23 -0.88 -0.64 | -0.17 0.30 -0.14 | -0.85 0.60 0.46 |
| O19 | -0.66 -1.01 -0.30 | -0.29 0.64 -0.43 | -1.02 -0.24 -1.51 | 0.50 -0.91 0.09 | -0.38 0.28 -0.50 | -0.59 0.33 0.22 |
| O20 | 0.24 0.86 0.02 | 0.92 -0.37 0.30 | 1.03 0.46 1.28 | -0.21 0.73 0.57 | 0.41 -0.46 0.08 | 0.89 -0.03 -0.06 |
| O21 | -0.39 0.50 -0.28 | -0.16 -0.90 0.07 | -0.21 0.27 -0.40 | -0.16 0.13 0.01 | -0.24 0.72 -0.57 | -0.31 -0.87 0.29 |
| O22 | 1.84 0.15 -0.39 | -0.46 1.04 0.35 | 0.37 0.09 -0.20 | -0.45 0.62 0.53 | -0.19 0.49 0.27 | 0.10 0.40 -0.06 |
| O23 | 0.19 1.02 -2.37 | 0.13 1.42 -0.33 | -1.26 -0.59 1.72 | 0.44 -0.82 0.29 | -0.02 -0.27 0.21 | 0.54 0.88 0.27 |
| O24 | -1.78 0.47 0.11 | 0.12 -0.32 1.74 | 1.31 0.51 -1.63 | 0.34 -0.18 -0.19 | 0.49 -0.71 -0.39 | -0.12 -0.49 0.75 |
| O25 | 1.87 1.12 1.00 | -1.97 -6.09 -1.28 | -1.78 -1.62 -0.43 | -0.43 0.99 -1.36 | 0.24 0.22 1.48 | -0.53 -1.15 -1.21 |
| O26 | 3.89 -0.83 0.47 | -2.66 -0.27 -2.25 | 0.05 -0.09 -0.42 | 0.19 -0.42 -1.18 | -0.46 0.39 1.04 | -2.78 0.52 -0.81 |
| O27 | -1.13 -1.80 0.27 | 0.41 5.21 1.66 | -0.23 0.98 -0.54 | -0.35 -1.14 0.60 | 0.51 0.54 -0.38 | -0.32 0.23 0.49 |
| O28 | -2.41 0.66 -0.05 | 1.21 0.42 2.18 | -0.17 -0.02 0.44 | -0.40 0.34 1.00 | 0.53 -0.34 -1.08 | 1.85 -0.61 0.81 |
| O29 | 0.46 0.70 -0.16 | 2.05 -1.94 1.02 | 0.75 -0.42 0.35 | -0.45 0.76 -0.06 | 0.26 -0.09 0.55 | 1.05 -0.40 0.17 |
| O30 | 0.53 -1.66 -0.27 | -1.18 1.95 0.10 | -0.87 -0.39 -1.17 | 0.16 -0.54 -0.46 | -0.35 0.44 -0.17 | -1.15 0.78 0.08 |
| O31 | -0.13 -1.10 0.16 | -2.26 2.41 -1.22 | -0.65 0.39 -0.41 | 0.36 -0.79 -0.04 | -0.20 0.10 -0.55 | -1.05 0.50 -0.23 |
| O32 | 0.01 1.80 0.59 | 0.69 -0.97 -0.07 | -0.24 0.97 -0.11 | -0.20 0.88 0.65 | 0.24 -0.14 0.26 | 0.98 -0.97 -0.44 |
| O33 | -0.16 -0.67 1.23 | -0.69 -0.58 -0.90 | -0.60 0.88 -2.42 | -0.98 0.75 -0.23 | -0.06 -0.01 0.42 | -0.42 -0.17 -0.81 |
| O34 | 1.97 -0.20 0.08 | 0.21 0.65 -2.12 | -0.99 -0.60 1.72 | -0.12 0.11 -0.02 | -0.44 0.79 0.40 | 0.16 0.40 -0.83 |
| O35 | 0.01 0.27 -0.35 | 0.36 0.99 0.51 | 0.27 -0.73 2.12 | 0.88 -0.91 0.21 | -0.02 0.14 -0.32 | 0.42 0.42 0.53 |
| O36 | -1.20 -0.45 -0.45 | 0.28 -1.21 0.22 | -0.20 -0.63 -0.09 | 0.41 -0.59 -0.49 | 0.37 -0.52 -0.34 | -0.11 -0.43 0.38 |
| K1 | -3.00 -0.71 -0.46 | 0.33 0.77 1.04 | 0.58 -0.04 0.26 | -0.14 -0.37 -0.97 | 1.02 -0.40 0.58 | 0.39 0.39 0.40 |
| K2 | 0.45 -0.51 0.70 | -0.01 -0.79 -0.69 | -0.46 0.37 0.02 | 0.31 0.47 1.56 | -0.47 0.25 -0.95 | -0.21 -0.12 -0.37 |
| K3 | 0.42 0.09 -0.55 | -0.85 -0.15 0.12 | -0.03 -0.56 -0.48 | 0.64 0.10 0.49 | -0.16 -0.65 -0.38 | -0.23 -0.30 0.14 |
| K4 | 0.19 -0.14 -0.12 | 0.07 -0.49 0.24 | -0.36 0.27 0.02 | -0.73 -0.20 -0.51 | 0.13 0.62 0.30 | -0.03 0.11 0.09 |
| V1 | -0.26 1.71 1.15 | 0.01 -2.40 0.07 | 0.60 0.42 0.31 | -0.10 0.86 -0.12 | 0.05 0.25 0.45 | 0.20 -1.05 -0.29 |
| V2 | 1.90 -1.32 0.46 | -0.60 0.12 -0.76 | 0.15 0.27 0.89 | 0.29 -0.34 -0.79 | -0.84 0.78 -0.31 | -0.78 -0.02 0.02 |
| V3 | -0.57 -0.82 -1.66 | 0.02 1.66 -0.32 | -0.77 -0.02 -0.03 | 0.23 -0.98 0.14 | -0.23 -0.11 -0.56 | 0.01 0.84 0.36 |
| V4 | -1.68 1.33 -0.32 | 0.91 -1.28 0.01 | -0.03 0.47 0.28 | -0.25 0.05 0.34 | 0.68 -0.44 0.24 | 1.06 -0.63 0.02 |
| V5 | 0.46 0.54 -0.31 | 0.34 -1.83 0.12 | 0.73 -0.44 0.26 | -0.07 0.83 0.06 | -0.01 0.06 0.45 | 0.26 -0.50 0.05 |
| V6 | 1.32 -0.81 -0.14 | -0.47 0.55 0.37 | 0.10 -0.63 -0.74 | 0.24 -0.11 -0.26 | -0.62 0.47 -0.23 | -0.81 0.44 0.16 |
| V7 | -0.57 -0.55 0.07 | -0.01 2.83 -0.13 | 0.32 0.03 0.36 | 0.37 -1.12 0.08 | -0.07 -0.21 -0.83 | -0.30 1.01 0.36 |
| V8 | -2.09 1.09 0.06 | 0.83 -0.24 0.42 | -0.17 -0.39 -0.43 | -0.18 0.44 0.78 | 0.86 -0.90 0.35 | 0.87 0.00 -0.23 |
| V9 | 0.50 0.61 0.51 | 0.03 -2.64 -0.30 | -0.27 -0.13 -0.79 | -0.43 1.06 -0.12 | 0.03 0.27 0.92 | 0.37 -0.98 -0.56 |
| V10 | 2.07 -1.21 0.04 | -1.57 1.33 -1.31 | -0.55 -0.34 0.06 | 0.05 -0.16 -0.58 | -0.68 0.49 -0.08 | -1.13 0.51 -0.38 |
| V11 | 0.50 -1.32 0.13 | -0.44 2.81 0.55 | -0.54 0.59 -0.14 | -0.03 -0.64 -0.02 | 0.16 -0.24 -0.41 | -0.58 0.81 0.09 |
| V12 | -1.32 0.86 -0.01 | 1.20 -0.64 1.29 | 0.72 0.35 -0.01 | -0.08 0.14 0.52 | 0.72 -0.46 0.08 | 0.85 -0.30 0.39 |
| Rb1 | 1.46 -0.05 0.91 | -2.61 -1.84 -0.31 | -0.49 0.15 0.02 | 0.26 0.87 1.07 | -0.35 0.56 -0.83 | -1.44 -1.02 -0.37 |
| Rb2 | -1.18 -0.11 -0.30 | 1.31 1.35 0.57 | 0.62 -0.25 0.17 | -0.30 -0.45 -1.63 | 0.61 -0.23 1.11 | 0.71 0.37 0.27 |
| Rb3 | 2.78 1.27 -0.02 | -0.85 -1.21 -1.01 | 0.35 0.91 0.04 | 0.29 0.50 1.37 | -0.95 0.37 -0.57 | -0.38 -0.57 -0.32 |
| Rb4 | 0.08 0.62 -0.63 | 2.27 1.95 0.63 | 0.49 -0.45 0.16 | -0.41 -0.98 -1.27 | 0.60 -0.36 0.88 | 1.11 0.94 0.43 |
| Ag1 | 0.12 -0.23 0.05 | 0.21 0.83 -0.59 | -0.08 -0.66 -0.71 | 0.21 0.28 0.35 | -0.19 -0.74 0.21 | 0.25 0.31 -0.39 |
| Ag2 | 0.77 0.26 -0.53 | 0.18 0.11 -0.19 | -0.75 0.01 0.04 | -0.57 0.13 -0.16 | -0.22 0.31 0.55 | 0.13 0.28 -0.09 |
| Ag3 | -0.26 -0.01 0.37 | -0.16 -0.51 0.47 | 0.19 0.79 -0.06 | -0.36 -0.13 -0.49 | 0.18 0.60 -0.17 | -0.39 -0.29 0.25 |
| Ag4 | -1.65 -0.16 0.39 | -0.20 -0.40 -0.14 | -0.09 -0.66 1.07 | 0.82 -0.21 0.07 | -0.15 -0.20 -0.63 | 0.11 -0.32 0.00 |

They add this to e, in C/m²:

```
 0.023  -0.004   0.011   0.000   0.004  -0.003
 0.010  -0.008   0.012  -0.001   0.003  -0.006
-0.016   0.002   0.017  -0.003   0.002   0.004
```

So the whole tensor is:

```
 0.021  -0.003   0.012   0.002   0.003   0.002
 0.014  -0.008   0.007   0.001   0.003  -0.005
-0.017   0.001   0.019  -0.006   0.002   0.003
```

Its largest entry has a size of 0.02 ± 0.01 C/m². Worked out again, it changes by 0.001 with every frequency raised by 0.38%, as the tests moved the first frozen mode, with its noise added in quadrature; by 0.001 with the Born charges raised by the program's estimate of their error. In quadrature those give 0.001. With the field's response in HSE06 instead it is 0.02 C/m², which the error bar leaves out.

The same shifts lower the elastic constants by ΛᵀΦ⁻¹Λ/V, from a mean of 202.0 GPa for C₁₁, C₂₂ and C₃₃ with the atoms held to 69.8. At zero field, in GPa, they are:

```
 67.6   27.8   39.0   -3.2    2.7   -2.4
 27.8   65.4   34.6    6.9    3.1    5.3
 39.0   34.6   76.3   -6.5  -10.3    4.6
 -3.2    6.9   -6.5   17.6    5.1   -0.6
  2.7    3.1  -10.3    5.1   22.7   -5.6
 -2.4    5.3    4.6   -0.6   -5.6   14.0
```

The response to a stress is d = e C⁻¹, in pC/N:

```
 0.40  -0.37   0.14   0.31   0.23   0.44
 0.26  -0.35   0.17   0.28   0.12  -0.17
-0.63  -0.04   0.62  -0.36   0.57   0.10
```

Over all directions, the largest longitudinal coefficient, the charge on two faces for a force across them, is 0.7 ± 0.1 pC/N, along (0.26, 0.01, 0.97). Worked out again, it changes by 0.04 with every frequency raised by 0.38%, as the tests moved the first frozen mode, with its noise added in quadrature; by 0.02 with the Born charges raised by the program's estimate of their error. In quadrature those give 0.04. With the field's response in HSE06 instead it is 0.7 pC/N, which the error bar leaves out. The strained cells' mesh, cutoff and step weren't tested, and aren't in these error bars. In Kelvin's form, which doubles the shear constants, the lowest eigenvalue of the elastic constants is 18.4 GPa.

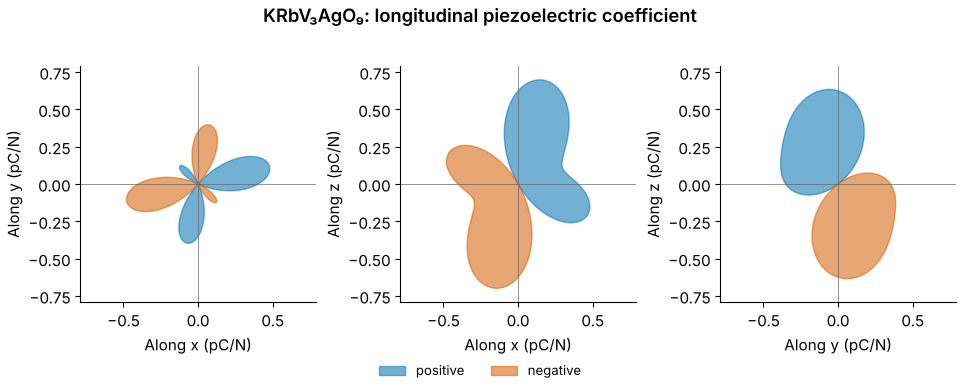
The longitudinal piezoelectric coefficient of ordering F1-3 (P1) in the three Cartesian planes. The distance from the centre is its size along that direction, and the colour its sign. A plane that looks empty has almost none.

### Polarisation

The point group 1 is polar. A polarisation has a meaning only against a non-polar reference, and the nearest centrosymmetric arrangement that was found in this cell needs an atom to move by 1.89 Å, so none is given.

### Second harmonics

Third-order perturbation theory in r²SCAN gives the electrons' static second-order susceptibility, half of which is the second-harmonic tensor. In pm/V, with the harmonic's polarisation as rows and the pump's pairs xx, yy, zz, yz, xz and xy as columns, it returned the susceptibility:

```
-0.0415   0.0283   0.2962   0.1388   0.2057   0.1481
 0.1481  -0.0780  -0.0404  -0.2868   0.1388   0.0283
 0.2057  -0.2868   0.0183  -0.0404   0.2962   0.1388
```

Halved and averaged over the symmetry, that is:

```
-0.021   0.014   0.148   0.069   0.103   0.074
 0.074  -0.039  -0.020  -0.143   0.069   0.014
 0.103  -0.143   0.009  -0.020   0.148   0.069
```

The largest static second-harmonic coefficient is d₁₃ = 0.148 ± 0.009 pm/V, and the root mean square for a powder is 0.162. That error bar is the program's own bound. These are the limits at long wavelength. The indices' dispersion, which decides whether the phases can be matched, isn't included.

These values belong to single orderings and aren't averaged. A disordered crystal that holds each ordering and its inverse equally has no net piezoelectricity, polarisation or second harmonic.

The error bars are numerical, and rounded up. They leave out the functional's own error, which is usually the larger, and all effects of temperature.

```
Our DFT code, r²SCAN+rVV10, the stress and forces of a strained cell: 60 atoms (P1 at rest), 3×3×3 k-points, 500 eV, 26 s (median of 12 runs) on one NVIDIA GB200 GPU
```

## Limits

All values are at 0 K, for a single domain.
